# Powder patterns and thermal motion: LuGa2W3, polymorph S1

DFT here is VASP in r²SCAN+rVV10.

LuGa2W3 is treated as an alloy, with no charges.

The phonons here are calculated in the learned interatomic potential that was used for the structure search.

A powder pattern is how a laboratory would recognise the phase. The lines' places follow from the cell by Bragg's law, λ = 2d sin θ, and their strengths from the structure factor F = Σ f·exp(−2π² g·U·g)·exp(2πi g·r), summed over the atoms. Here g is the reciprocal vector of length 1/d, r an atom's place, U its tensor of mean square displacements, and f its scattering strength. For X-rays f starts at the atomic number and falls with sin θ/λ, and for neutrons it's a fixed length, which doesn't grow with the atomic number. Both come from standard tables for neutral, natural atoms. The wavelength is set to λ = 1.5406 Å (copper Kα₁) throughout.

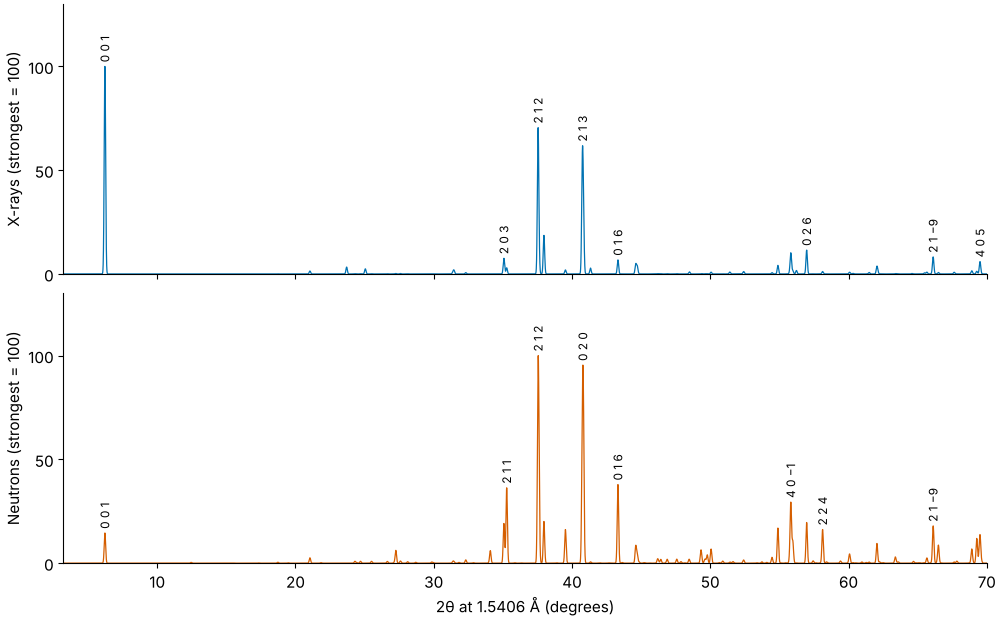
The calculated powder pattern of S1, for X-rays (top) and neutrons (bottom). Lines are given a full width of 0.12°, and some strong peaks are labelled, in the conventional cell of S1, by the reflection that adds the most at their top.

## Polymorph S1

DFT's static cell, in P2_1/m, has a = 6.568, b = 4.408 and c = 14.264 Å, with α = 90.0°, β = 96.6° and γ = 90.0°. The thermal strain comes from the learned potential's phonons in twelve strained cells. To first order it is the elastic compliance times Σ E·γ/V, where E is a mode's energy with its zero-point part, γ its Grüneisen tensor and V the volume. At 300 K that gives 0.21%, 0.21% and 0.27% along a, b and c. The cell then has a = 6.582, b = 4.417 and c = 14.303 Å, with α = 90.0°, β = 96.6° and γ = 90.0°, which is 0.7% larger in volume. The fractional coordinates are left as DFT's.

### Thermal motion

An atom of mass m has U = Σ E·e·e*/(m·ω²), averaged over the mesh's wave vectors and summed over the branches, where E is a mode's energy with its zero-point part and e the atom's part of its eigenvector. These come from the learned potential's harmonic phonons, on a mesh of 14×10×4. A finite mesh misses a little of the longest waves' motion. At 300 K the distinct sites have the following, in Å², with B = 8π²U for the mean.

| Element and Wyckoff letter | x | y | z | Least U | Middle | Greatest | Mean U | B |
| --- | --- | --- | --- | --- | --- | --- | --- | --- |
| Ga e | 0.4437 | 0.2500 | 0.7876 | 0.0035 | 0.0053 | 0.0053 | 0.0047 | 0.37 |
| Ga e | 0.4649 | 0.7500 | 0.0378 | 0.0048 | 0.0062 | 0.0109 | 0.0073 | 0.57 |
| Ga e | 0.9503 | 0.2500 | 0.7876 | 0.0035 | 0.0053 | 0.0053 | 0.0047 | 0.37 |
| Ga e | 0.0540 | 0.7500 | 0.0377 | 0.0048 | 0.0062 | 0.0109 | 0.0073 | 0.57 |
| Lu e | 0.2128 | 0.7500 | 0.8513 | 0.0036 | 0.0055 | 0.0059 | 0.0050 | 0.40 |
| Lu e | 0.2872 | 0.2500 | 0.1493 | 0.0036 | 0.0047 | 0.0067 | 0.0050 | 0.39 |
| W e | 0.3750 | 0.2500 | 0.4985 | 0.0022 | 0.0025 | 0.0027 | 0.0025 | 0.20 |
| W e | 0.6623 | 0.2500 | 0.6498 | 0.0027 | 0.0027 | 0.0028 | 0.0027 | 0.21 |
| W e | 0.4150 | 0.7500 | 0.6608 | 0.0024 | 0.0028 | 0.0028 | 0.0027 | 0.21 |
| W e | 0.8742 | 0.2500 | 0.4985 | 0.0022 | 0.0025 | 0.0027 | 0.0025 | 0.20 |
| W e | 0.1623 | 0.2500 | 0.6491 | 0.0026 | 0.0027 | 0.0028 | 0.0027 | 0.21 |
| W e | 0.9154 | 0.7500 | 0.6608 | 0.0024 | 0.0028 | 0.0028 | 0.0027 | 0.21 |

| T (K) | Mean U of Ga | Mean U of Lu | Mean U of W |
| --- | --- | --- | --- |
| 0 | 0.0016 | 0.0010 | 0.0007 |
| 100 | 0.0025 | 0.0019 | 0.0010 |
| 200 | 0.0041 | 0.0034 | 0.0018 |
| 300 | 0.0060 | 0.0050 | 0.0026 |
| 400 | 0.0079 | 0.0066 | 0.0034 |
| 600 | 0.0117 | 0.0099 | 0.0051 |
| 900 | 0.0174 | 0.0148 | 0.0076 |

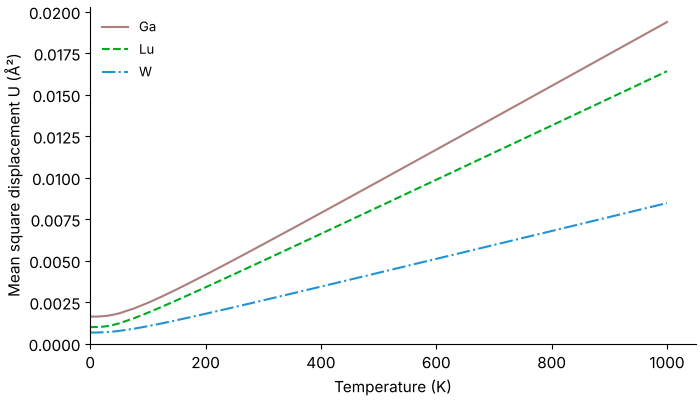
The harmonic mean square displacement along one direction in S1, averaged over directions and over each element's atoms. What remains at 0 K is zero-point motion.

### The strongest X-ray line, worked through

For 0 0 1, d = 14.2071 Å, so 2θ = 6.22° and sin θ/λ = 0.0352 per Å. Each element's sum is over its atoms in the calculated cell of 24, and holds their phases and thermal factors.

| Element | f (electrons) | Sum, real part | Imaginary part |
| --- | --- | --- | --- |
| Ga | 30.64 | 4.821 | 0.000 |
| Lu | 70.33 | 2.370 | 0.000 |
| W | 73.36 | −8.487 | 0.000 |

Adding f times each sum gives |F| = 308.2 electrons. The line's strength is |F|² times the number of equivalent reflections, 2, times the Lorentz and polarisation factor (1 + cos²2θ)/(sin²θ·cos θ) = 677.3. Neutrons have the same form without the factor 1 + cos²2θ.

### Lines

From 2θ = 3.1° to 70°, 86 distinct reflections reach 1% of the strongest for X-rays or for neutrons. Reflections that overlap are listed apart.

| h k l | d (Å) | 2θ (°) | Equivalents | X-ray F (electrons) | X-ray strength (strongest = 100) | Neutron F (fm) | Neutron strength (strongest = 100) |
| --- | --- | --- | --- | --- | --- | --- | --- |
| 0 0 1 | 14.2071 | 6.22 | 2 | 308.2 | 100.0 | 11.0 | 22.9 |
| 0 1 1 | 4.2181 | 21.04 | 4 | 89.3 | 1.4 | 10.9 | 4.1 |
| 0 1 2 | 3.7512 | 23.70 | 4 | 154.7 | 3.3 | 1.6 | 0.1 |
| 1 1 0 | 3.6602 | 24.30 | 4 | 28.2 | 0.1 | 7.4 | 1.4 |
| 1 1 −1 | 3.6012 | 24.70 | 4 | 28.4 | 0.1 | 7.5 | 1.4 |
| 0 0 4 | 3.5518 | 25.05 | 2 | 199.9 | 2.5 | 1.9 | 0.0 |
| 1 1 1 | 3.4904 | 25.50 | 4 | 28.2 | 0.1 | 7.7 | 1.4 |
| 1 1 −2 | 3.3428 | 26.65 | 4 | 28.8 | 0.1 | 7.8 | 1.3 |
| 2 0 −1 | 3.2693 | 27.26 | 2 | 46.6 | 0.1 | 21.6 | 4.8 |
| 2 0 0 | 3.2690 | 27.26 | 2 | 46.3 | 0.1 | 21.7 | 4.9 |
| 0 1 3 | 3.2302 | 27.59 | 4 | 45.7 | 0.2 | 9.0 | 1.6 |
| 1 1 2 | 3.1713 | 28.12 | 4 | 27.1 | 0.1 | 7.5 | 1.1 |
| 0 0 5 | 2.8414 | 31.46 | 2 | 209.9 | 1.7 | 11.3 | 1.0 |
| 0 1 4 | 2.7680 | 32.32 | 4 | 94.1 | 0.6 | 12.8 | 2.5 |
| 2 1 −1 | 2.6279 | 34.09 | 4 | 12.3 | 0.0 | 18.7 | 4.8 |
| 2 1 0 | 2.6277 | 34.09 | 4 | 12.7 | 0.0 | 18.6 | 4.7 |
| 2 0 −4 | 2.5569 | 35.07 | 2 | 355.9 | 3.8 | 48.6 | 15.2 |
| 2 0 3 | 2.5559 | 35.08 | 2 | 356.1 | 3.8 | 48.5 | 15.2 |
| 2 1 −2 | 2.5425 | 35.27 | 4 | 158.1 | 1.5 | 47.4 | 28.6 |
| 2 1 1 | 2.5421 | 35.28 | 4 | 158.3 | 1.5 | 47.4 | 28.7 |
| 2 1 −3 | 2.3939 | 37.54 | 4 | 811.4 | 34.0 | 76.7 | 66.9 |
| 2 1 2 | 2.3933 | 37.55 | 4 | 811.8 | 34.0 | 76.8 | 67.1 |
| 0 1 5 | 2.3897 | 37.61 | 4 | 334.0 | 5.7 | 63.7 | 46.0 |
| 0 0 6 | 2.3678 | 37.97 | 2 | 858.9 | 18.6 | 75.3 | 31.6 |
| 2 0 −5 | 2.2787 | 39.51 | 2 | 205.6 | 1.0 | 49.9 | 12.9 |
| 2 0 4 | 2.2779 | 39.53 | 2 | 205.5 | 1.0 | 49.9 | 12.9 |
| 2 1 −4 | 2.2129 | 40.74 | 4 | 765.8 | 25.3 | 70.8 | 49.2 |
| 2 1 3 | 2.2123 | 40.75 | 4 | 765.3 | 25.2 | 70.7 | 49.0 |
| 0 2 0 | 2.2087 | 40.82 | 2 | 1136.1 | 27.7 | 143.0 | 100.0 |
| 0 2 1 | 2.1824 | 41.34 | 4 | 260.4 | 2.8 | 10.2 | 1.0 |
| 0 1 6 | 2.0869 | 43.32 | 4 | 424.7 | 6.8 | 82.3 | 59.7 |
| 0 0 7 | 2.0296 | 44.61 | 2 | 508.6 | 4.5 | 55.2 | 12.7 |
| 2 1 −5 | 2.0251 | 44.71 | 4 | 228.5 | 1.8 | 19.7 | 3.2 |
| 2 1 4 | 2.0245 | 44.73 | 4 | 228.5 | 1.8 | 19.7 | 3.2 |
| 3 1 −1 | 1.9638 | 46.19 | 4 | 61.4 | 0.1 | 19.0 | 2.9 |
| 3 0 −4 | 1.9612 | 46.25 | 2 | 52.0 | 0.0 | 16.2 | 1.0 |
| 3 1 0 | 1.9544 | 46.42 | 4 | 59.8 | 0.1 | 19.2 | 2.9 |
| 3 1 −2 | 1.9364 | 46.88 | 4 | 59.4 | 0.1 | 19.6 | 2.9 |
| 3 1 1 | 1.9097 | 47.58 | 4 | 63.5 | 0.1 | 20.1 | 3.0 |
| 3 0 3 | 1.8983 | 47.88 | 2 | 53.4 | 0.0 | 17.6 | 1.1 |
| 3 1 −3 | 1.8764 | 48.47 | 4 | 62.0 | 0.1 | 19.6 | 2.8 |
| 2 1 −6 | 1.8463 | 49.32 | 4 | 5.8 | 0.0 | 25.8 | 4.7 |
| 2 1 5 | 1.8457 | 49.33 | 4 | 6.0 | 0.0 | 25.8 | 4.7 |
| 0 1 7 | 1.8442 | 49.38 | 4 | 74.1 | 0.2 | 13.7 | 1.3 |
| 3 1 2 | 1.8364 | 49.60 | 4 | 54.4 | 0.1 | 17.8 | 2.2 |
| 3 0 −5 | 1.8346 | 49.65 | 2 | 56.5 | 0.0 | 18.5 | 1.2 |
| 2 2 −1 | 1.8302 | 49.78 | 4 | 45.2 | 0.1 | 21.1 | 3.1 |
| 2 2 0 | 1.8301 | 49.78 | 4 | 45.0 | 0.1 | 21.1 | 3.1 |
| 2 0 −7 | 1.8211 | 50.05 | 2 | 180.9 | 0.4 | 39.9 | 5.5 |
| 2 0 6 | 1.8204 | 50.07 | 2 | 180.5 | 0.4 | 39.8 | 5.5 |
| 3 1 −4 | 1.7925 | 50.90 | 4 | 44.9 | 0.1 | 15.2 | 1.6 |
| 3 0 4 | 1.7688 | 51.63 | 2 | 56.8 | 0.0 | 18.5 | 1.1 |
| 3 0 −6 | 1.7046 | 53.73 | 2 | 54.8 | 0.0 | 18.3 | 1.0 |
| 2 1 −7 | 1.6836 | 54.46 | 4 | 120.3 | 0.3 | 19.3 | 2.2 |
| 2 1 6 | 1.6831 | 54.47 | 4 | 120.1 | 0.3 | 19.4 | 2.3 |
| 2 2 −4 | 1.6714 | 54.89 | 4 | 307.5 | 2.1 | 47.6 | 13.4 |
| 2 2 3 | 1.6712 | 54.90 | 4 | 307.7 | 2.1 | 47.5 | 13.4 |
| 0 1 8 | 1.6477 | 55.74 | 4 | 167.2 | 0.6 | 24.0 | 3.3 |
| 4 0 −1 | 1.6455 | 55.82 | 2 | 974.0 | 10.0 | 125.0 | 45.0 |
| 2 0 −8 | 1.6420 | 55.95 | 2 | 277.8 | 0.8 | 52.7 | 8.0 |
| 2 0 7 | 1.6415 | 55.97 | 2 | 278.2 | 0.8 | 52.8 | 8.0 |
| 0 2 6 | 1.6151 | 56.97 | 4 | 755.3 | 11.5 | 74.4 | 30.9 |
| 2 2 −5 | 1.5860 | 58.12 | 4 | 175.4 | 0.6 | 48.8 | 12.9 |
| 2 2 4 | 1.5857 | 58.13 | 4 | 175.3 | 0.6 | 48.8 | 12.9 |
| 2 1 −8 | 1.5391 | 60.06 | 4 | 153.6 | 0.4 | 25.9 | 3.4 |
| 2 1 7 | 1.5387 | 60.08 | 4 | 153.8 | 0.4 | 26.0 | 3.5 |
| 0 2 7 | 1.4944 | 62.05 | 4 | 452.6 | 3.4 | 54.6 | 14.6 |
| 3 2 −4 | 1.4665 | 63.37 | 4 | 44.4 | 0.0 | 15.8 | 1.2 |
| 4 1 −4 | 1.4664 | 63.38 | 4 | 63.7 | 0.1 | 19.1 | 1.7 |
| 4 1 2 | 1.4661 | 63.39 | 4 | 63.3 | 0.1 | 19.0 | 1.7 |
| 3 2 3 | 1.4396 | 64.70 | 4 | 45.8 | 0.0 | 17.2 | 1.4 |
| 0 0 10 | 1.4207 | 65.67 | 2 | 345.4 | 0.9 | 41.7 | 3.9 |
| 2 1 −9 | 1.4122 | 66.11 | 4 | 536.4 | 4.2 | 55.8 | 13.9 |
| 2 1 8 | 1.4119 | 66.13 | 4 | 536.3 | 4.2 | 55.8 | 13.9 |
| 3 2 −5 | 1.4112 | 66.16 | 4 | 48.7 | 0.0 | 18.1 | 1.5 |
| 2 2 −7 | 1.4051 | 66.49 | 4 | 157.2 | 0.4 | 39.0 | 6.7 |
| 2 2 6 | 1.4048 | 66.51 | 4 | 156.8 | 0.4 | 38.9 | 6.7 |
| 3 2 4 | 1.3806 | 67.83 | 4 | 49.2 | 0.0 | 18.1 | 1.4 |
| 2 0 −10 | 1.3617 | 68.90 | 2 | 341.9 | 0.8 | 50.6 | 5.4 |
| 2 0 9 | 1.3613 | 68.92 | 2 | 341.9 | 0.8 | 50.6 | 5.4 |
| 4 1 −6 | 1.3555 | 69.26 | 4 | 221.7 | 0.6 | 46.8 | 9.2 |
| 4 1 4 | 1.3551 | 69.28 | 4 | 221.2 | 0.6 | 46.7 | 9.2 |
| 0 1 10 | 1.3525 | 69.44 | 4 | 21.6 | 0.0 | 26.6 | 3.0 |
| 4 0 −7 | 1.3515 | 69.49 | 2 | 688.5 | 3.1 | 71.3 | 10.6 |
| 4 0 5 | 1.3510 | 69.52 | 2 | 688.3 | 3.1 | 71.3 | 10.6 |
| 3 2 −6 | 1.3494 | 69.62 | 4 | 47.6 | 0.0 | 17.9 | 1.3 |

## Limits

Texture, absorption, anomalous scattering and diffuse scattering are left out.
